# Adsorption of small molecules: La2GaCu10Si5Sb6, polymorph F1

La2GaCu10Si5Sb6 is treated as an alloy, with no charges.

## Set-up

The slabs are cut from polymorph F1, in its state F1-1, as DFT relaxed it. Its indices are those of the surface energies.

The adsorption energy is E = E_both − E_slab − E_molecule, which is negative where the molecule binds. It bears on how the crystal takes to air, and on its use as a sensor or a catalyst.

The face is (001), on its best cut. It is the upper side of the (001) slab, whose other side differs and isn't searched. It is in a slab of 96 atoms whose surface cell is 8.27 by 12.27 Å at 109.7°, with one molecule in it. The sites are searched in PET-MAD, an open machine-learned potential trained on r²SCAN, with the D3 dispersion correction added. In each try the molecule is turned at random, lowered at a random place until it touches, and relaxed together with 20 of the slab's atoms. Those over 4 Å under the top are held. Water is also started split, as OH and H. A molecule counts as split if its own bonds have changed. After each try the molecule is taken away and the face relaxed again. If that lies over 0.05 eV under the clean face, the molecule has also set off a change of the face, and E_slab is the changed face's energy. A try doesn't count if it gains over 6 eV, if it only swaps an H with the slab, or if the molecule or a piece of it ends over 4.5 Å from the slab.

## The search

PET-MAD returned −481.0377 eV for the clean slab, and the following for the molecules alone.

| Molecule | Energy (eV) | Bonds (Å) |
| --- | --- | --- |
| H₂O | −15.3019 | O–H 0.96, O–H 0.96 |
| CO₂ | −24.7570 | C–O 1.16, C–O 1.16 |
| CO | −16.0395 | O–C 1.13 |
| NH₃ | −20.7768 | N–H 1.01, N–H 1.01, N–H 1.01 |

### H₂O

The contacts are the shortest distance from each of the molecule's elements to the slab, and name the molecule's atom first. The height is its mean above the face's outermost atom.

| Started | Ended | Energy (eV) | E_slab (eV) | Adsorption energy (eV) | Its bonds (Å) | Closest contacts (Å) | Height (Å) | Face's largest move (Å) | Counts |
| --- | --- | --- | --- | --- | --- | --- | --- | --- | --- |
| split | split | −497.1558 | −481.0377 | −0.816 | O–H 0.96 | H–Cu 1.61, O–Ga 1.80 | 1.17 | 0.35 | yes |
| split | split | −497.1319 | −481.0377 | −0.792 | O–H 0.96 | H–Ga 1.55, O–Ga 1.89 | 0.87 | 0.82 | yes |
| split | split | −497.1310 | −481.0377 | −0.791 | O–H 0.96 | H–Ga 1.54, O–Ga 1.89 | 0.91 | 0.82 | yes |
| split | split | −497.0153 | −481.0377 | −0.676 | O–H 0.96 | H–Cu 1.65, O–Ga 1.88 | 0.78 | 0.51 | yes |
| split | split | −497.2999 | −481.3639 | −0.634 | O–H 0.96 | H–Cu 1.68, O–Ga 1.89 | 0.70 | 1.45 | yes |
| whole | whole | −496.7722 | −481.0377 | −0.433 | O–H 0.97, O–H 0.98 | O–Ga 2.30, H–Ga 2.73 | 0.90 | 0.18 | yes |
| whole | whole | −496.7718 | −481.0377 | −0.432 | O–H 0.97, O–H 0.98 | O–Ga 2.30, H–Ga 2.73 | 0.91 | 0.18 | yes |
| whole | whole | −496.7708 | −481.0377 | −0.431 | O–H 0.97, O–H 0.98 | O–Ga 2.30, H–Ga 2.74 | 0.89 | 0.18 | yes |
| whole | whole | −496.7701 | −481.0377 | −0.430 | O–H 0.97, O–H 0.98 | O–Ga 2.30, H–Ga 2.74 | 0.89 | 0.19 | yes |
| whole | whole | −496.7698 | −481.0377 | −0.430 | O–H 0.97, O–H 0.98 | O–Ga 2.30, H–Cu 2.71 | 0.92 | 0.18 | yes |
| whole | whole | −496.7697 | −481.0377 | −0.430 | O–H 0.97, O–H 0.97 | O–Ga 2.30, H–Ga 2.74 | 0.93 | 0.18 | yes |
| whole | whole | −496.7689 | −481.0377 | −0.429 | O–H 0.97, O–H 0.98 | O–Ga 2.31, H–Ga 2.74 | 0.93 | 0.18 | yes |
| whole | whole | −496.7663 | −481.0377 | −0.427 | O–H 0.97, O–H 0.98 | O–Ga 2.31, H–Ga 2.74 | 0.97 | 0.17 | yes |
| whole | whole | −496.7120 | −481.0377 | −0.372 | O–H 0.97, O–H 0.98 | O–Cu 2.11, H–Cu 2.56 | 0.82 | 0.61 | yes |
| split | split | −496.8898 | −481.2882 | −0.300 | O–H 0.96 | H–Ga 1.57, O–Ga 1.89 | 0.79 | 1.24 | yes |
| whole | whole | −496.5599 | −481.0377 | −0.220 | O–H 0.96, O–H 0.97 | O–Ga 2.53, H–Ga 2.72 | 2.14 | 0.13 | yes |
| whole | whole | −496.4856 | −481.0377 | −0.146 | O–H 0.96, O–H 0.96 | H–Cu 3.11, O–Ga 3.48 | 1.72 | 0.06 | yes |
| split | split | −496.4844 | −481.0377 | −0.145 | O–H 0.96 | H–Ga 1.57, O–Ga 1.92 | 1.21 | 1.03 | yes |
| whole | whole | −496.4807 | −481.0377 | −0.141 | O–H 0.96, O–H 0.97 | O–Ga 2.89, H–Ga 2.96 | 1.72 | 0.23 | yes |
| split | split | −496.4394 | −481.0377 | −0.100 | O–H 0.96 | H–Ga 1.56, O–Ga 1.79 | 1.05 | 0.46 | yes |
| whole | whole | −496.4271 | −481.0377 | −0.087 | O–H 0.96, O–H 0.96 | H–Ga 3.00, O–Ga 3.17 | 2.88 | 0.06 | yes |
| whole | whole | −496.3890 | −481.0377 | −0.049 | O–H 0.96, O–H 0.96 | H–Ga 3.27, O–Ga 3.38 | 3.15 | 0.08 | yes |
| split | split | −496.6446 | −481.3233 | −0.019 | O–H 0.96 | H–Cu 1.61, O–Ga 1.88 | 0.47 | 1.33 | yes |
| split | split | −496.5200 | −481.2670 | 0.049 | O–H 0.96 | H–Cu 1.57, O–Ga 1.89 | 0.13 | 1.22 | yes |
| split | split | −496.2768 | −481.0377 | 0.063 | O–H 0.96 | H–Cu 1.66, O–Cu 1.98 | 0.58 | 0.63 | yes |
| split | split | −496.1438 | −481.0377 | 0.196 | O–H 0.97 | H–Cu 1.65, O–Cu 1.95 | 0.41 | 0.41 | yes |
| split | split | −496.0814 | −481.0377 | 0.258 | O–H 0.97 | H–Cu 1.70, O–Ga 1.92 | −0.20 | 0.78 | yes |
| split | split | −495.8204 | −481.0377 | 0.519 | O–H 0.97 | H–Ga 1.58, O–Cu 1.91 | 0.71 | 0.42 | yes |

### CO₂

| Started | Ended | Energy (eV) | E_slab (eV) | Adsorption energy (eV) | Its bonds (Å) | Closest contacts (Å) | Height (Å) | Face's largest move (Å) | Counts |
| --- | --- | --- | --- | --- | --- | --- | --- | --- | --- |
| whole | whole | −506.0650 | −481.0377 | −0.270 | C–O 1.16, C–O 1.16 | O–Ga 3.62, C–Cu 3.72 | 2.21 | 0.04 | yes |
| whole | whole | −506.0612 | −481.0377 | −0.266 | C–O 1.16, C–O 1.16 | O–Ga 3.19, C–Ga 3.76 | 2.35 | 0.08 | yes |
| whole | whole | −506.0524 | −481.0377 | −0.258 | C–O 1.16, C–O 1.16 | O–Ga 3.34, C–Ga 3.63 | 2.55 | 0.11 | yes |
| whole | whole | −506.0480 | −481.0377 | −0.253 | C–O 1.16, C–O 1.16 | O–Ga 3.48, C–Ga 3.63 | 2.45 | 0.05 | yes |
| whole | whole | −506.0440 | −481.0377 | −0.249 | C–O 1.16, C–O 1.16 | O–Ga 3.37, C–Ga 3.83 | 2.75 | 0.05 | yes |
| whole | whole | −506.0438 | −481.0377 | −0.249 | C–O 1.16, C–O 1.16 | O–Ga 3.72, C–Ga 4.05 | 2.58 | 0.05 | yes |
| whole | whole | −506.0348 | −481.0377 | −0.240 | C–O 1.16, C–O 1.16 | O–Ga 3.45, C–Ga 3.66 | 2.92 | 0.08 | yes |
| whole | whole | −506.0344 | −481.0377 | −0.240 | C–O 1.16, C–O 1.16 | C–Ga 3.65, O–Ga 3.66 | 3.30 | 0.07 | yes |
| whole | whole | −506.0297 | −481.0377 | −0.235 | C–O 1.16, C–O 1.16 | O–Ga 3.47, C–Ga 3.51 | 2.95 | 0.07 | yes |
| whole | whole | −506.0290 | −481.0377 | −0.234 | C–O 1.16, C–O 1.16 | O–Ga 3.56, C–Ga 3.71 | 3.54 | 0.04 | yes |
| whole | whole | −506.0286 | −481.0377 | −0.234 | C–O 1.16, C–O 1.16 | O–Ga 3.96, C–Ga 4.33 | 4.07 | 0.06 | yes |
| whole | whole | −506.0283 | −481.0377 | −0.234 | C–O 1.16, C–O 1.16 | O–Ga 3.41, C–Ga 3.95 | 2.91 | 0.06 | yes |
| whole | whole | −506.0242 | −481.0377 | −0.229 | C–O 1.16, C–O 1.16 | O–Ga 3.58, C–Ga 4.03 | 3.10 | 0.05 | yes |
| whole | whole | −506.0222 | −481.0377 | −0.227 | C–O 1.16, C–O 1.16 | O–Ga 3.41, C–Ga 4.15 | 3.18 | 0.09 | yes |

### CO

| Started | Ended | Energy (eV) | E_slab (eV) | Adsorption energy (eV) | Its bonds (Å) | Closest contacts (Å) | Height (Å) | Face's largest move (Å) | Counts |
| --- | --- | --- | --- | --- | --- | --- | --- | --- | --- |
| whole | whole | −497.9038 | −481.0377 | −0.827 | O–C 1.15 | C–Cu 1.82, O–Cu 2.95 | 1.16 | 0.74 | yes |
| whole | whole | −497.9019 | −481.0377 | −0.825 | O–C 1.14 | C–Cu 1.83, O–Cu 2.95 | 1.15 | 0.76 | yes |
| whole | whole | −497.2050 | −481.0377 | −0.128 | O–C 1.13 | C–Ga 2.92, O–Ga 3.70 | 2.30 | 0.08 | yes |
| whole | whole | −497.1905 | −481.0377 | −0.113 | O–C 1.13 | C–Ga 3.16, O–Ga 4.02 | 2.26 | 0.05 | yes |
| whole | whole | −497.1742 | −481.0377 | −0.097 | O–C 1.13 | C–Ga 3.33, O–Ga 3.89 | 2.67 | 0.10 | yes |
| whole | whole | −497.1717 | −481.0377 | −0.095 | O–C 1.13 | C–Ga 3.24, O–Ga 3.80 | 2.86 | 0.07 | yes |
| whole | whole | −497.1707 | −481.0377 | −0.094 | O–C 1.13 | C–Ga 2.97, O–Ga 3.73 | 2.15 | 0.06 | yes |
| whole | whole | −497.1651 | −481.0377 | −0.088 | O–C 1.13 | C–Sb 3.82, O–Ga 3.85 | 2.53 | 0.06 | yes |
| whole | whole | −497.1588 | −481.0377 | −0.082 | O–C 1.13 | C–Ga 3.56, O–Ga 3.89 | 2.59 | 0.07 | yes |
| whole | whole | −497.1526 | −481.0377 | −0.075 | O–C 1.13 | C–Ga 3.47, O–Ga 3.79 | 3.31 | 0.03 | yes |
| whole | whole | −497.1508 | −481.0377 | −0.074 | O–C 1.13 | C–Ga 3.58, O–Ga 3.99 | 2.86 | 0.10 | yes |
| whole | whole | −497.1479 | −481.0377 | −0.071 | O–C 1.13 | O–Ga 3.79, C–Ga 3.98 | 2.64 | 0.05 | yes |
| whole | whole | −497.1471 | −481.0377 | −0.070 | O–C 1.13 | C–Ga 3.33, O–Ga 3.71 | 3.33 | 0.09 | yes |
| whole | whole | −497.1390 | −481.0377 | −0.062 | O–C 1.13 | C–Ga 3.57, O–Ga 3.72 | 2.91 | 0.06 | yes |

### NH₃

| Started | Ended | Energy (eV) | E_slab (eV) | Adsorption energy (eV) | Its bonds (Å) | Closest contacts (Å) | Height (Å) | Face's largest move (Å) | Counts |
| --- | --- | --- | --- | --- | --- | --- | --- | --- | --- |
| whole | whole | −502.5532 | −481.0377 | −0.739 | N–H 1.01, N–H 1.01, N–H 1.02 | N–Ga 2.17, H–Ga 2.68 | 1.41 | 0.19 | yes |
| whole | whole | −502.5532 | −481.0377 | −0.739 | N–H 1.02, N–H 1.02, N–H 1.02 | N–Ga 2.17, H–Ga 2.68 | 1.36 | 0.17 | yes |
| whole | whole | −502.5531 | −481.0377 | −0.739 | N–H 1.01, N–H 1.02, N–H 1.02 | N–Ga 2.17, H–Ga 2.68 | 1.40 | 0.17 | yes |
| whole | whole | −502.5520 | −481.0377 | −0.738 | N–H 1.02, N–H 1.02, N–H 1.02 | N–Ga 2.17, H–Ga 2.69 | 1.39 | 0.18 | yes |
| whole | whole | −502.5515 | −481.0377 | −0.737 | N–H 1.02, N–H 1.02, N–H 1.02 | N–Ga 2.17, H–Ga 2.68 | 1.31 | 0.19 | yes |
| whole | whole | −502.5496 | −481.0377 | −0.735 | N–H 1.01, N–H 1.02, N–H 1.02 | N–Ga 2.17, H–Ga 2.69 | 1.38 | 0.19 | yes |
| whole | whole | −503.3225 | −481.8125 | −0.733 | N–H 1.01, N–H 1.02, N–H 1.02 | N–Ga 2.11, H–Ga 2.61 | 1.40 | 2.84 | yes, though still falling |
| whole | whole | −502.5181 | −481.0377 | −0.704 | N–H 1.01, N–H 1.02, N–H 1.02 | N–Ga 2.19, H–Ga 2.69 | 1.38 | 0.21 | yes |
| whole | whole | −502.3614 | −481.0377 | −0.547 | N–H 1.01, N–H 1.01, N–H 1.02 | N–Ga 2.19, H–Ga 2.67 | 2.24 | 1.01 | yes |
| whole | whole | −502.5115 | −481.3141 | −0.421 | N–H 1.01, N–H 1.02, N–H 1.02 | N–Ga 2.10, H–Ga 2.61 | 1.15 | 1.32 | yes |
| whole | whole | −502.1594 | −481.0883 | −0.294 | N–H 1.01, N–H 1.01, N–H 1.02 | N–Ga 2.20, H–Ga 2.68 | 1.54 | 1.24 | yes |
| whole | whole | −501.9611 | −481.0377 | −0.147 | N–H 1.01, N–H 1.01, N–H 1.01 | H–Cu 2.95, N–Ga 3.50 | 1.63 | 0.10 | yes |
| whole | whole | −501.9062 | −481.0377 | −0.092 | N–H 1.01, N–H 1.01, N–H 1.01 | H–Cu 3.16, N–Ga 3.97 | 2.49 | 0.05 | yes |
| whole | whole | −501.8723 | −481.0377 | −0.058 | N–H 1.01, N–H 1.01, N–H 1.01 | H–Ga 2.86, N–Ga 3.82 | 3.48 | 0.05 | yes |

For the most strongly bound try, CO, E = −497.9038 − (−481.0377) − (−16.0395) = −0.827 eV. The whole search took 8 minutes on a machine with 60 CPU cores.

## Result

| Molecule | PET-MAD (eV) | Closest contacts (Å) |
| --- | --- | --- |
| CO | −0.83 | C–Cu 1.82, O–Cu 2.95 |
| H₂O, split | −0.82 | H–Cu 1.61, O–Ga 1.80 |
| NH₃ | −0.74 | N–Ga 2.17, H–Ga 2.68 |
| H₂O | −0.43 | O–Ga 2.30, H–Ga 2.73 |
| CO₂ | −0.27 | O–Ga 3.62, C–Cu 3.72 |

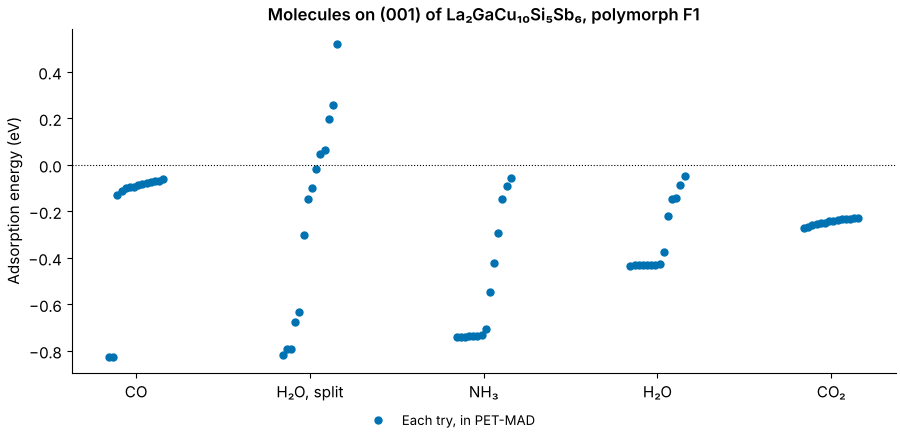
The adsorption energy at the end of each try that counts. Below zero the molecule is bound.

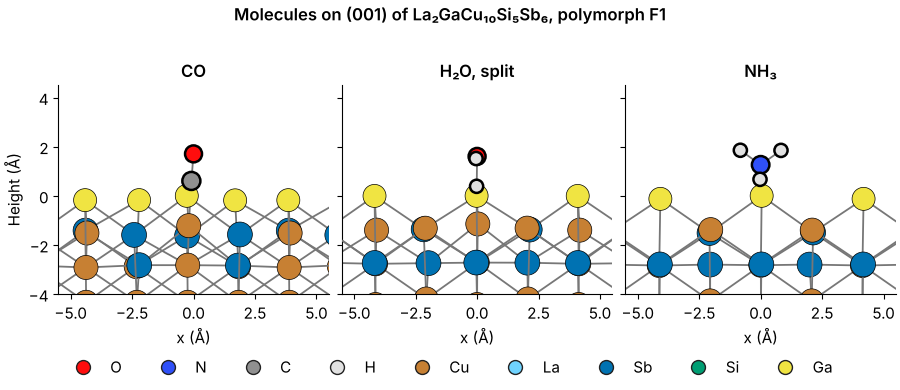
The geometries of the most strongly bound molecules in PET-MAD, seen along y, with a slice of the slab 7.2 Å deep. The molecule's atoms have heavy outlines and are drawn in front, and heights are from the face's outermost atom, which can lie outside the slice.

## Limits

These are static energies at 0 K for one molecule in each cell, with no zero-point energy or entropy. No barrier to splitting was calculated, and a search from random starts can miss the lowest site. Molecules with a spin, such as O₂, were left out, as PET-MAD has none. CO₂ was only started straight, and its lowest try stayed nearly so. Bent and bonded to the face, it might bind far more strongly. No try has a value in DFT, so these have no error bar.

## Warnings and later runs

These are from the report's output for this calculation, and apply here too.

PET-MAD usually overbinds CO₂. On other faces, DFT bound it more weakly in 95% of 257 checks, by a median of 0.15 eV, or 28%.
